# The search for the structures of CsPoF3

The nominal charges in CsPoF3 are Cs +1, Po +2 and F -1. A search relaxed 11189 starts, in cells of up to 60 atoms, and found 825 distinct states, numbered from the lowest. These energies come from the open learned potential PET-MAD (pet-mad-s v1.6.0), an open potential that learned r²SCAN, not from DFT, and are for static structures at zero pressure. They are in meV per atom above the lowest state. A structure is given by its space group, its conventional cell in Å and degrees, and one atom of each site, with its Wyckoff position and fractional coordinates. Wave vectors and meshes refer to the primitive cell that was calculated, which isn't always the one printed. An atom's neighbours are those within 1.2 times the distance of its nearest, with each distance scaled by the two atoms' covalent radii, and any within the sum of those radii.

## The course of the search

Of the states, 20 lie within 5 meV/atom of the lowest, 31 within 10, 235 within 25, 481 within 50 and 798 within 100. After the first search, 3 more lineages each began from starts of their own, and then all were merged. Before the merger the first search ended at +0.8 meV/atom, and the others at 0.0, +1.8 and +12.4. No start reached the lowest state directly: it came from changing or reordering another. Within 50 meV/atom of it, starts reached 481 states, 260 of them only once and 49 twice. By the Chao1 estimate about 673 more in that range were missed.

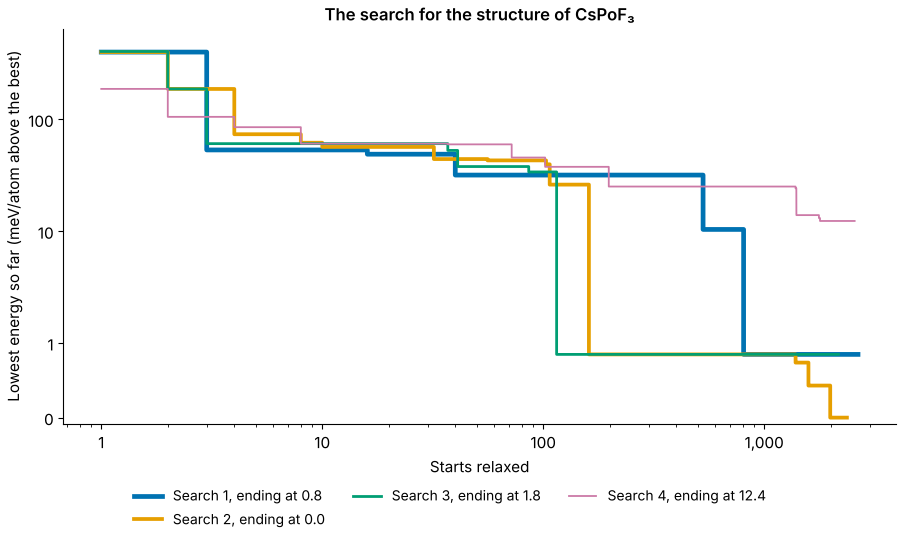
The lowest energy against the number of starts in 4 independent searches, which ended at 0.8, 0.0, 1.8 and 12.4 meV/atom above the lowest state. The curves use each state's final energy, so a curve can fall below the end that its search recorded. They were then merged, and 1,320 more starts, not shown, found nothing lower. The energy axis is linear up to 1 meV/atom and logarithmic above.

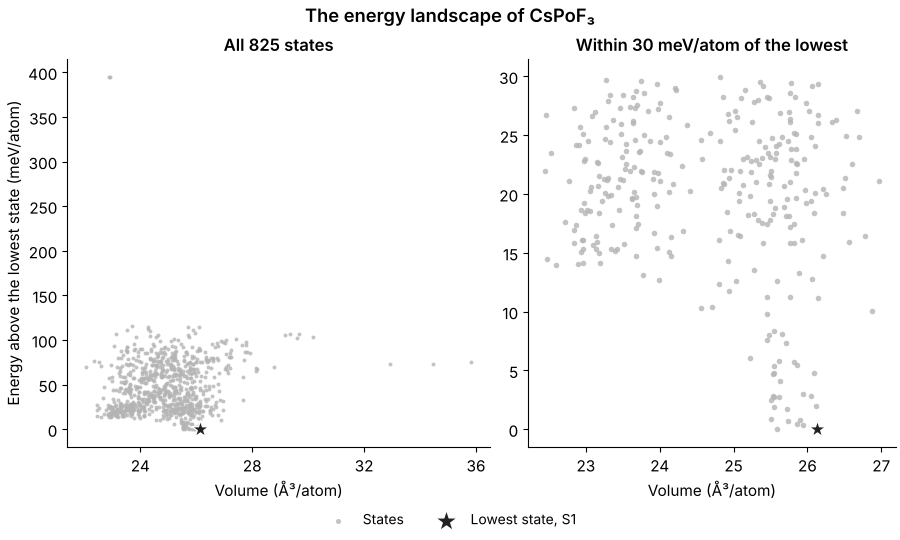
The energy and volume of the 825 states that the search relaxed fully, of which 303 lie within 30 meV/atom of the lowest. The lowest, S1, has space group P1 and 26.13 Å³/atom. Only the lower starts were followed to the end, so high states are under-counted.

## The low-lying structures

S1, with 40 atoms in the cell that was calculated:
P1; a 9.142, b 9.273, c 12.792, α 75.3, β 84.9, γ 88.9
Cs 0.244 0.762 0.745
Cs 0.735 0.758 0.738
Cs 0.048 0.607 0.439
Cs 0.968 0.886 0.049
Cs 0.742 0.254 0.747
Cs 0.235 0.250 0.741
Cs 0.511 0.126 0.435
Cs 0.430 0.405 0.047
Po 0.931 0.417 0.212
Po 0.091 0.136 0.267
Po 0.971 0.441 0.949
Po 0.383 0.878 0.221
Po 0.545 0.599 0.274
Po 0.507 0.572 0.536
Po 0.468 0.936 0.958
Po 0.011 0.077 0.529
F 0.008 0.294 0.560
F 0.743 0.444 0.929
F 0.013 0.840 0.561
F 0.200 0.445 0.896
F 0.277 0.567 0.589
F 0.964 0.678 0.903
F 0.735 0.567 0.557
F 0.970 0.219 0.930
F 0.359 0.486 0.395
F 0.120 0.525 0.091
F 0.507 0.527 0.705
F 0.971 0.485 0.780
F 0.508 0.794 0.556
F 0.246 0.950 0.918
F 0.514 0.335 0.581
F 0.701 0.948 0.929
F 0.777 0.065 0.557
F 0.466 0.173 0.924
F 0.234 0.061 0.568
F 0.471 0.719 0.928
F 0.718 0.343 0.301
F 0.758 0.674 0.183
F 0.987 0.018 0.700
F 0.492 0.993 0.787
Cs has 5 or 12 F at 2.89–3.54 Å (uncounted ones from 3.53); Po has 0 to 5 F at 2.09–2.27 Å.
Volume 26.13 Å³/atom. Energy 0.0 meV/atom.
By those neighbours, the Cs polyhedra share corners, edges and faces with one another and form sheets; no two Po share an anion. All the bonds between cations and anions together form isolated groups and a three-dimensional network.

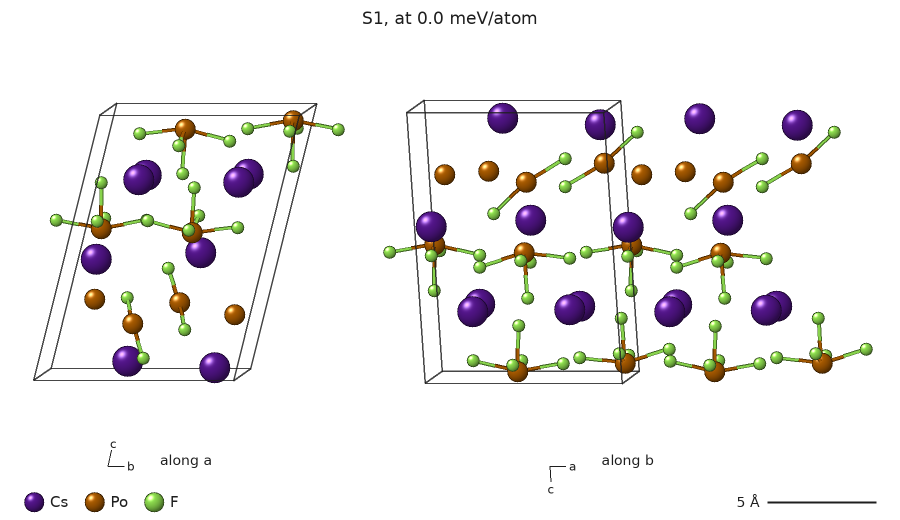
S1, at 0.0 meV/atom, seen along a (left) and along b (right), with its conventional cell outlined. The bonds of Cs are left out.

S2, with 40 atoms in the cell that was calculated:
P1; a 9.193, b 9.315, c 12.411, α 80.2, β 77.8, γ 86.8
Cs 0.637 0.254 0.744
Cs 0.146 0.264 0.743
Cs 0.959 0.593 0.432
Cs 0.301 0.456 0.059
Cs 0.133 0.761 0.755
Cs 0.648 0.768 0.735
Cs 0.481 0.055 0.429
Cs 0.812 0.967 0.055
Po 0.836 0.333 0.226
Po 0.072 0.112 0.261
Po 0.345 0.958 0.963
Po 0.318 0.817 0.230
Po 0.596 0.645 0.249
Po 0.450 0.562 0.528
Po 0.817 0.469 0.956
Po 0.959 0.063 0.529
F 0.944 0.284 0.560
F 0.123 0.970 0.935
F 0.955 0.831 0.562
F 0.582 0.964 0.922
F 0.215 0.556 0.551
F 0.344 0.190 0.943
F 0.659 0.536 0.577
F 0.356 0.748 0.915
F 0.591 0.523 0.110
F 0.998 0.506 0.212
F 0.904 0.026 0.706
F 0.385 0.010 0.788
F 0.419 0.768 0.584
F 0.614 0.474 0.899
F 0.447 0.332 0.547
F 0.054 0.470 0.929
F 0.721 0.056 0.555
F 0.831 0.699 0.932
F 0.175 0.048 0.568
F 0.843 0.255 0.913
F 0.677 0.169 0.217
F 0.628 0.751 0.392
F 0.388 0.505 0.701
F 0.884 0.516 0.783
Cs has 5 to 12 F at 2.92–3.66 Å; Po has 0 to 5 F at 2.08–2.25 Å.
Volume 25.58 Å³/atom. Energy 0.0 meV/atom.
By those neighbours, the Cs polyhedra share corners, edges and faces with one another and form a three-dimensional network; no two Po share an anion. All the bonds between cations and anions together form isolated groups and a three-dimensional network.

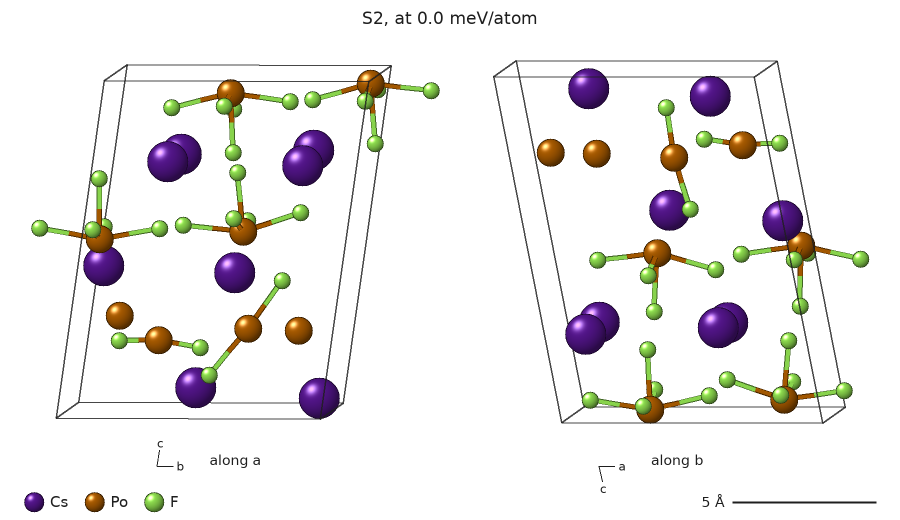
S2, at 0.0 meV/atom, seen along a (left) and along b (right), with its conventional cell outlined. The bonds of Cs are left out.

S3, with 40 atoms in the cell that was calculated:
P1; a 9.390, b 9.420, c 12.215, α 76.9, β 80.4, γ 87.0
Cs 0.241 0.750 0.745
Cs 0.751 0.764 0.735
Cs 0.056 0.583 0.438
Cs 0.932 0.945 0.048
Cs 0.741 0.240 0.741
Cs 0.257 0.252 0.727
Cs 0.558 0.074 0.430
Cs 0.455 0.405 0.037
Po 0.833 0.342 0.218
Po 0.106 0.183 0.247
Po 0.951 0.436 0.942
Po 0.362 0.879 0.229
Po 0.628 0.705 0.254
Po 0.545 0.563 0.528
Po 0.447 0.937 0.955
Po 0.038 0.066 0.520
F 0.029 0.276 0.562
F 0.744 0.465 0.892
F 0.038 0.834 0.546
F 0.181 0.444 0.926
F 0.316 0.561 0.548
F 0.952 0.666 0.928
F 0.757 0.552 0.572
F 0.981 0.237 0.885
F 0.569 0.493 0.219
F 0.848 0.508 0.316
F 0.495 0.500 0.707
F 0.006 0.511 0.766
F 0.526 0.772 0.568
F 0.232 0.954 0.919
F 0.543 0.332 0.545
F 0.679 0.945 0.927
F 0.807 0.062 0.552
F 0.450 0.170 0.918
F 0.257 0.050 0.552
F 0.458 0.721 0.924
F 0.789 0.226 0.085
F 0.737 0.881 0.295
F 0.002 0.006 0.701
F 0.488 0.986 0.774
Cs has 5 to 12 F at 2.85–3.51 Å (uncounted ones from 3.55); Po has 0 to 5 F at 2.09–2.25 Å.
Volume 25.94 Å³/atom. Energy +0.4 meV/atom.
By those neighbours, the Cs polyhedra share corners, edges and faces with one another and form a three-dimensional network; no two Po share an anion. All the bonds between cations and anions together form isolated groups and a three-dimensional network.

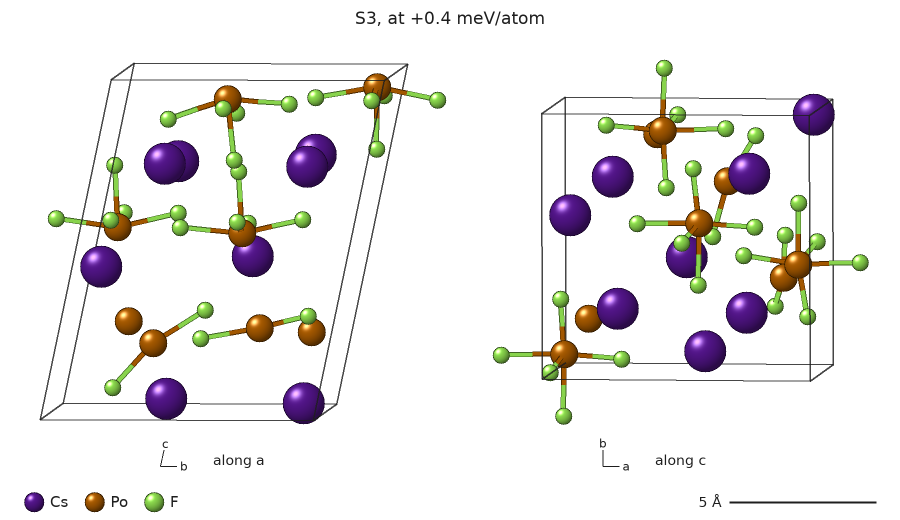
S3, at +0.4 meV/atom, seen along a (left) and along c (right), with its conventional cell outlined. The bonds of Cs are left out.

S4, with 40 atoms in the cell that was calculated:
P1; a 9.218, b 9.285, c 12.550, α 75.5, β 84.0, γ 87.6
Cs 0.254 0.756 0.753
Cs 0.750 0.759 0.735
Cs 0.066 0.585 0.438
Cs 0.957 0.896 0.058
Cs 0.754 0.250 0.746
Cs 0.251 0.244 0.748
Cs 0.526 0.124 0.430
Cs 0.464 0.384 0.052
Po 0.856 0.409 0.219
Po 0.097 0.189 0.264
Po 0.970 0.437 0.954
Po 0.324 0.889 0.226
Po 0.526 0.635 0.256
Po 0.523 0.570 0.535
Po 0.485 0.926 0.964
Po 0.028 0.070 0.530
F 0.023 0.281 0.571
F 0.751 0.452 0.917
F 0.030 0.834 0.554
F 0.203 0.442 0.927
F 0.297 0.562 0.590
F 0.972 0.672 0.916
F 0.750 0.562 0.553
F 0.975 0.219 0.929
F 0.394 0.476 0.396
F 0.998 0.597 0.213
F 0.522 0.526 0.706
F 0.997 0.487 0.782
F 0.520 0.790 0.558
F 0.262 0.942 0.929
F 0.531 0.334 0.581
F 0.712 0.954 0.910
F 0.794 0.068 0.555
F 0.479 0.163 0.923
F 0.250 0.055 0.568
F 0.482 0.710 0.933
F 0.688 0.250 0.211
F 0.658 0.777 0.115
F 0.000 0.004 0.705
F 0.494 0.977 0.791
Cs has 5 to 12 F at 2.91–3.60 Å; Po has 0 to 5 F at 2.08–2.27 Å.
Volume 25.86 Å³/atom. Energy +0.4 meV/atom.
By those neighbours, the Cs polyhedra share corners, edges and faces with one another and form a three-dimensional network; no two Po share an anion. All the bonds between cations and anions together form isolated groups and a three-dimensional network.

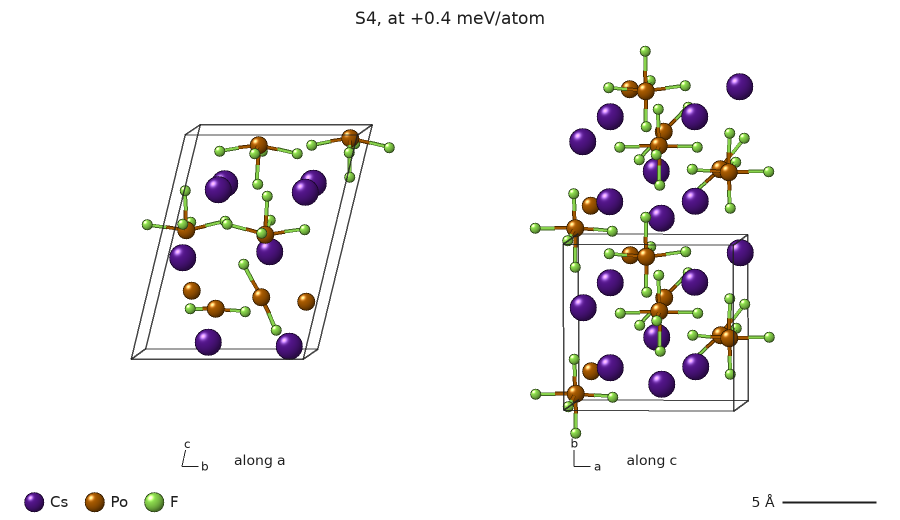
S4, at +0.4 meV/atom, seen along a (left) and along c (right), with its conventional cell outlined. The bonds of Cs are left out.

S5, with 40 atoms in the cell that was calculated:
P1; a 9.499, b 9.597, c 11.747, α 77.8, β 79.7, γ 85.9
Cs 0.231 0.758 0.751
Cs 0.745 0.772 0.735
Cs 0.039 0.582 0.451
Cs 0.922 0.943 0.062
Cs 0.733 0.239 0.753
Cs 0.245 0.253 0.737
Cs 0.558 0.064 0.429
Cs 0.438 0.430 0.036
Po 0.842 0.326 0.228
Po 0.117 0.170 0.242
Po 0.945 0.458 0.948
Po 0.363 0.843 0.243
Po 0.637 0.685 0.259
Po 0.531 0.553 0.540
Po 0.441 0.947 0.962
Po 0.037 0.066 0.524
F 0.022 0.274 0.565
F 0.735 0.472 0.905
F 0.036 0.837 0.552
F 0.172 0.457 0.932
F 0.303 0.554 0.557
F 0.941 0.684 0.933
F 0.741 0.540 0.582
F 0.962 0.249 0.911
F 0.587 0.478 0.216
F 0.892 0.534 0.269
F 0.480 0.495 0.726
F 0.998 0.515 0.761
F 0.515 0.761 0.579
F 0.225 0.962 0.927
F 0.536 0.327 0.555
F 0.670 0.949 0.936
F 0.807 0.063 0.553
F 0.441 0.175 0.934
F 0.252 0.049 0.559
F 0.457 0.738 0.922
F 0.740 0.163 0.170
F 0.740 0.844 0.321
F 0.996 0.013 0.712
F 0.484 0.000 0.773
Cs has 5 to 12 F at 2.87–3.53 Å (uncounted ones from 3.52); Po has 0 to 5 F at 2.11–2.25 Å.
Volume 25.73 Å³/atom. Energy +0.7 meV/atom.
By those neighbours, the Cs polyhedra share corners, edges and faces with one another and form a three-dimensional network; no two Po share an anion. All the bonds between cations and anions together form isolated groups and a three-dimensional network.

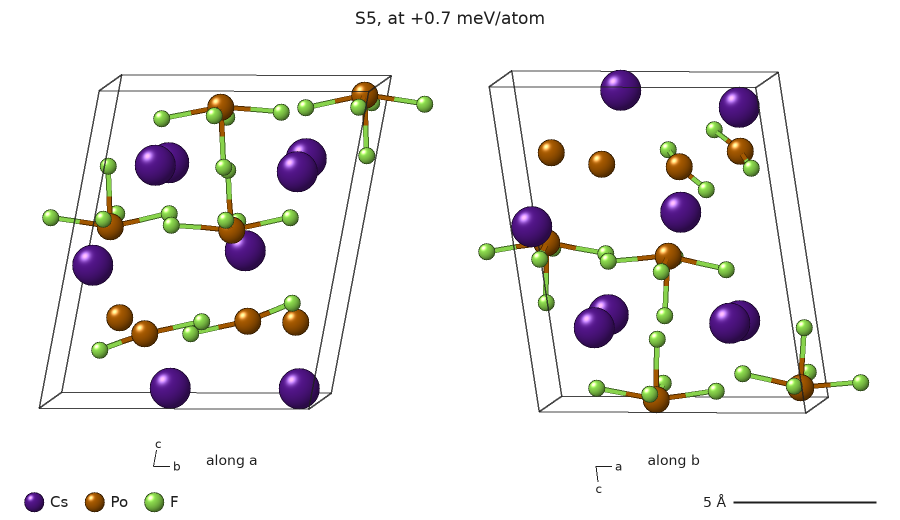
S5, at +0.7 meV/atom, seen along a (left) and along b (right), with its conventional cell outlined. The bonds of Cs are left out.

S6, with 40 atoms in the cell that was calculated:
P1; a 9.226, b 9.256, c 12.707, α 83.6, β 73.9, γ 88.4
Cs 0.242 0.764 0.248
Cs 0.231 0.262 0.256
Cs 0.363 0.972 0.570
Cs 0.081 0.063 0.944
Cs 0.745 0.261 0.257
Cs 0.737 0.758 0.262
Cs 0.869 0.479 0.568
Cs 0.617 0.541 0.948
Po 0.691 0.154 0.778
Po 0.862 0.888 0.735
Po 0.574 0.047 0.048
Po 0.134 0.607 0.774
Po 0.348 0.365 0.729
Po 0.408 0.478 0.465
Po 0.069 0.547 0.040
Po 0.910 0.981 0.470
F 0.694 0.978 0.439
F 0.543 0.261 0.095
F 0.149 0.983 0.432
F 0.563 0.814 0.067
F 0.419 0.709 0.443
F 0.338 0.043 0.066
F 0.425 0.260 0.426
F 0.773 0.023 0.103
F 0.558 0.473 0.739
F 0.551 0.132 0.667
F 0.475 0.511 0.292
F 0.488 0.007 0.218
F 0.191 0.485 0.435
F 0.053 0.768 0.073
F 0.646 0.480 0.435
F 0.059 0.314 0.072
F 0.919 0.214 0.444
F 0.829 0.542 0.081
F 0.932 0.761 0.433
F 0.289 0.541 0.067
F 0.794 0.201 0.913
F 0.187 0.209 0.706
F 0.973 0.011 0.297
F 0.010 0.522 0.215
Cs has 5 to 12 F at 2.92–3.55 Å (uncounted ones from 3.52); Po has 0 to 5 F at 2.09–2.26 Å.
Volume 25.91 Å³/atom. Energy +0.8 meV/atom.
By those neighbours, the Cs polyhedra share corners, edges and faces with one another and form a three-dimensional network; no two Po share an anion. All the bonds between cations and anions together form isolated groups and a three-dimensional network.

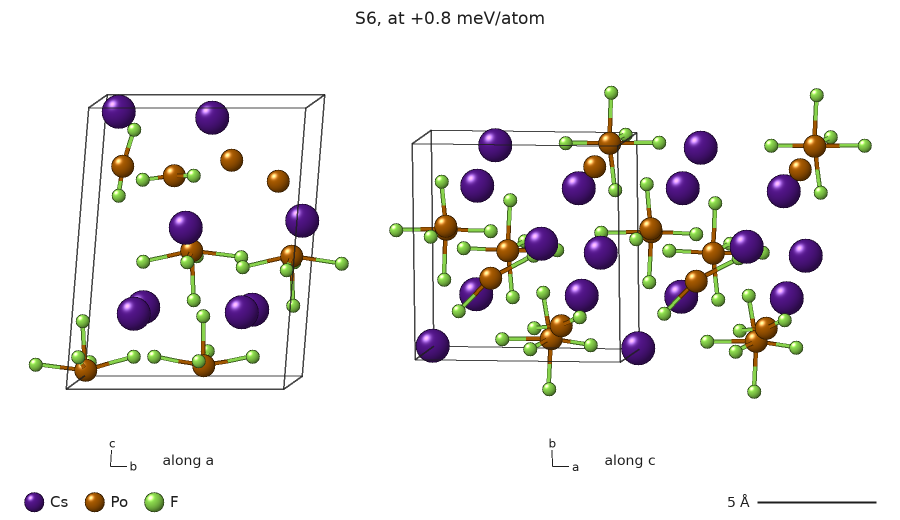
S6, at +0.8 meV/atom, seen along a (left) and along c (right), with its conventional cell outlined. The bonds of Cs are left out.

S7, with 20 atoms in the cell that was calculated:
P1; a 6.481, b 6.865, c 11.852, α 104.5, β 90.8, γ 91.4
Cs 0.471 0.519 0.752
Cs 0.975 0.998 0.741
Cs 0.459 0.876 0.424
Cs 0.971 0.631 0.055
Po 0.952 0.187 0.255
Po 0.535 0.326 0.236
Po 0.484 0.106 0.962
Po 0.965 0.413 0.532
F 0.188 0.212 0.568
F 0.736 0.212 0.569
F 0.249 0.874 0.942
F 0.258 0.306 0.927
F 0.711 0.301 0.913
F 0.201 0.643 0.557
F 0.466 0.008 0.777
F 0.740 0.642 0.555
F 0.127 0.467 0.241
F 0.833 0.900 0.283
F 0.972 0.505 0.716
F 0.708 0.875 0.934
Cs has 5 to 12 F at 2.89–3.59 Å; Po has 1 to 5 F at 2.11–2.83 Å.
Volume 25.51 Å³/atom. Energy +0.8 meV/atom.
By those neighbours, the Cs polyhedra share corners, edges and faces with one another and form a three-dimensional network; the Po polyhedra share corners with one another and form isolated groups. All the bonds between cations and anions together form a three-dimensional network.

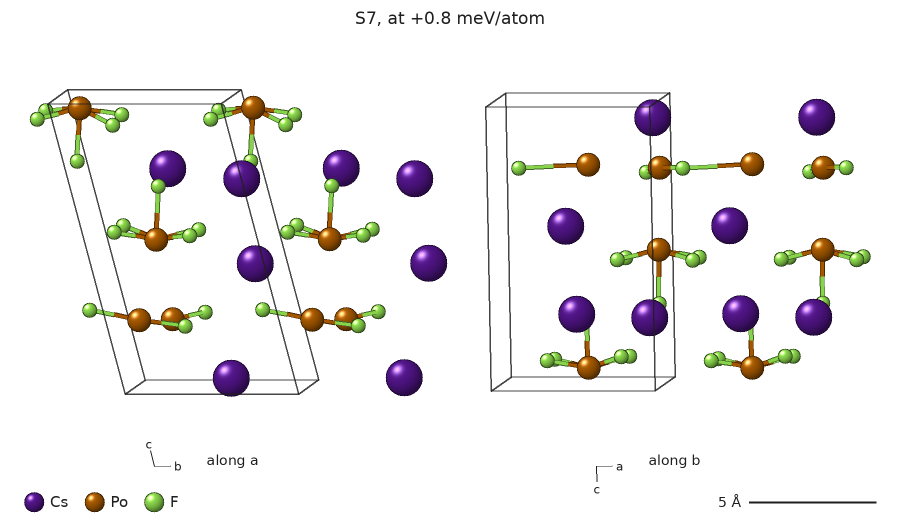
S7, at +0.8 meV/atom, seen along a (left) and along b (right), with its conventional cell outlined. The bonds of Cs are left out.

S8, with 40 atoms in the cell that was calculated:
P1; a 9.253, b 9.274, c 12.541, α 73.9, β 84.2, γ 88.1
Cs 0.241 0.757 0.748
Cs 0.737 0.764 0.741
Cs 0.022 0.632 0.424
Cs 0.957 0.882 0.066
Cs 0.740 0.248 0.744
Cs 0.237 0.255 0.739
Cs 0.522 0.131 0.419
Cs 0.456 0.381 0.063
Po 0.880 0.380 0.217
Po 0.102 0.142 0.263
Po 0.963 0.430 0.949
Po 0.372 0.871 0.226
Po 0.596 0.635 0.269
Po 0.514 0.583 0.536
Po 0.459 0.931 0.960
Po 0.019 0.082 0.527
F 0.014 0.301 0.553
F 0.742 0.446 0.915
F 0.017 0.843 0.566
F 0.194 0.438 0.924
F 0.283 0.573 0.562
F 0.963 0.666 0.917
F 0.735 0.566 0.569
F 0.966 0.212 0.923
F 0.448 0.449 0.281
F 0.030 0.564 0.205
F 0.490 0.521 0.711
F 0.988 0.492 0.775
F 0.512 0.802 0.562
F 0.239 0.947 0.920
F 0.514 0.347 0.567
F 0.692 0.937 0.935
F 0.786 0.075 0.552
F 0.461 0.170 0.920
F 0.240 0.065 0.566
F 0.464 0.712 0.935
F 0.705 0.234 0.203
F 0.773 0.779 0.282
F 0.991 0.023 0.704
F 0.488 0.988 0.784
Cs has 6 or 12 F at 2.97–3.39 Å; Po has 0 to 5 F at 2.09–2.20 Å.
Volume 25.72 Å³/atom. Energy +1.8 meV/atom.
By those neighbours, the Cs polyhedra share corners, edges and faces with one another and form a three-dimensional network; no two Po share an anion. All the bonds between cations and anions together form isolated groups and a three-dimensional network.

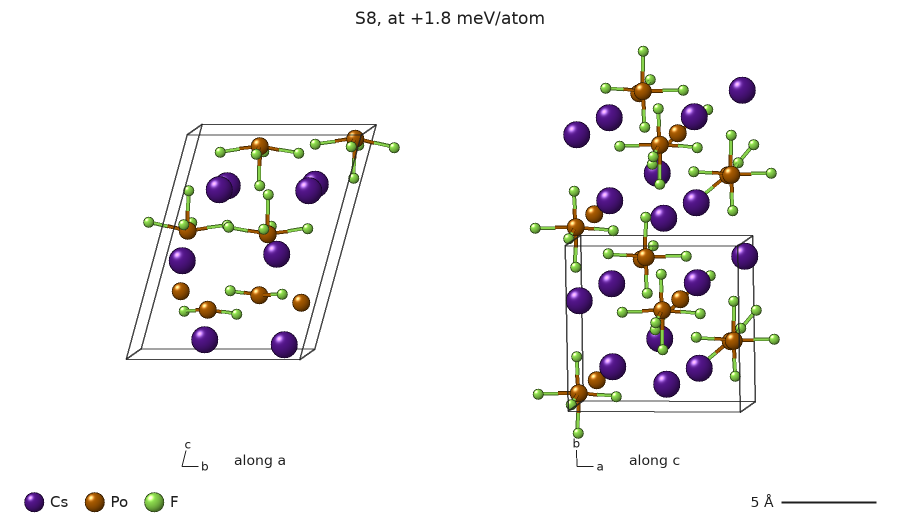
S8, at +1.8 meV/atom, seen along a (left) and along c (right), with its conventional cell outlined. The bonds of Cs are left out.

S9, with 20 atoms in the cell that was calculated:
P1; a 6.353, b 6.639, c 12.551, α 105.1, β 91.4, γ 90.5
Cs 0.455 0.474 0.251
Cs 0.959 0.003 0.259
Cs 0.483 0.123 0.565
Cs 0.936 0.364 0.953
Po 0.028 0.824 0.743
Po 0.596 0.707 0.775
Po 0.444 0.870 0.037
Po 0.966 0.613 0.470
F 0.202 0.798 0.424
F 0.725 0.788 0.415
F 0.218 0.113 0.058
F 0.225 0.672 0.091
F 0.677 0.684 0.088
F 0.195 0.376 0.449
F 0.451 0.987 0.209
F 0.739 0.366 0.446
F 0.168 0.674 0.868
F 0.939 0.978 0.608
F 0.963 0.496 0.299
F 0.674 0.114 0.067
Cs has 5 or 12 F at 2.90–3.58 Å (uncounted ones from 3.67); Po has 1 to 5 F at 2.09–3.01 Å (uncounted ones from 2.60).
Volume 25.54 Å³/atom. Energy +1.9 meV/atom.
By those neighbours, the Cs polyhedra share corners, edges and faces with one another and form sheets; the Po polyhedra share corners with one another and form isolated groups. All the bonds between cations and anions together form a three-dimensional network.

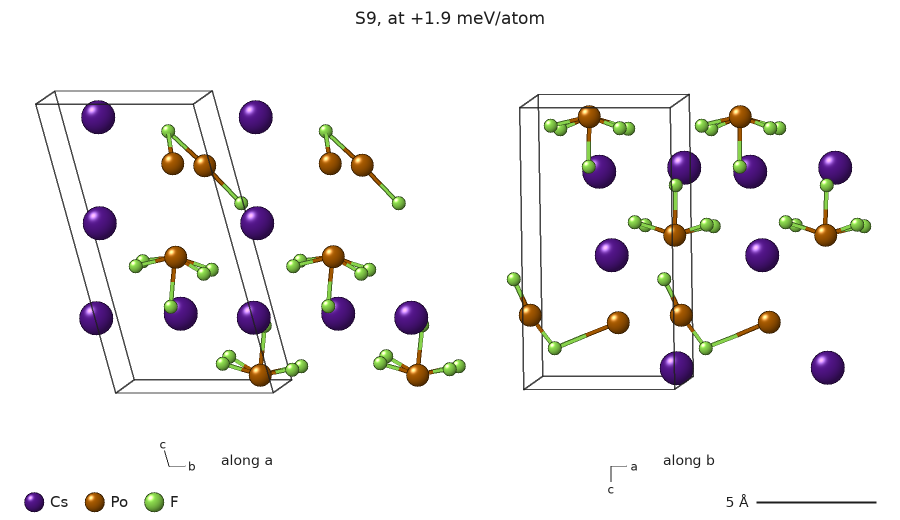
S9, at +1.9 meV/atom, seen along a (left) and along b (right), with its conventional cell outlined. The bonds of Cs are left out.

S10, with 40 atoms in the cell that was calculated:
P1; a 6.477, b 12.715, c 13.212, α 75.4, β 89.1, γ 82.9
Cs 0.037 0.234 0.874
Cs 0.552 0.229 0.623
Cs 0.131 0.920 0.696
Cs 0.475 0.548 0.798
Cs 0.050 0.240 0.375
Cs 0.544 0.235 0.120
Cs 0.108 0.924 0.207
Cs 0.468 0.537 0.298
Po 0.493 0.757 0.995
Po 0.010 0.705 0.524
Po 0.001 0.443 0.576
Po 0.583 0.020 0.926
Po 0.583 0.763 0.447
Po 0.949 0.709 0.006
Po 0.994 0.445 0.070
Po 0.604 0.029 0.414
F 0.231 0.414 0.963
F 0.235 0.408 0.695
F 0.822 0.050 0.525
F 0.371 0.052 0.526
F 0.351 0.057 0.807
F 0.772 0.414 0.965
F 0.475 0.775 0.824
F 0.778 0.412 0.698
F 0.556 0.191 0.883
F 0.036 0.269 0.616
F 0.438 0.672 0.587
F 0.807 0.044 0.804
F 0.240 0.410 0.471
F 0.230 0.415 0.189
F 0.807 0.047 0.029
F 0.349 0.060 0.028
F 0.358 0.070 0.301
F 0.778 0.419 0.468
F 0.689 0.889 0.307
F 0.772 0.414 0.193
F 0.554 0.199 0.389
F 0.037 0.271 0.111
F 0.452 0.756 0.161
F 0.824 0.084 0.297
Cs has 5 to 12 F at 2.84–3.46 Å; Po has 0 to 5 F at 2.08–2.86 Å (uncounted ones from 2.53).
Volume 26.12 Å³/atom. Energy +1.9 meV/atom.
By those neighbours, the Cs polyhedra share corners, edges and faces with one another and form a three-dimensional network; the Po polyhedra share corners with one another and form isolated groups. All the bonds between cations and anions together form isolated groups and a three-dimensional network.

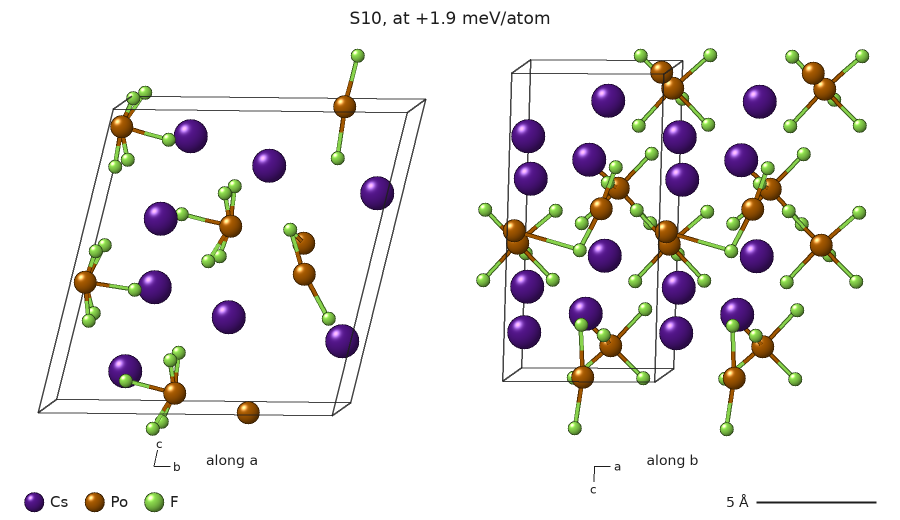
S10, at +1.9 meV/atom, seen along a (left) and along b (right), with its conventional cell outlined. The bonds of Cs are left out.

S11, with 20 atoms in the cell that was calculated:
P1; a 6.476, b 6.851, c 11.880, α 104.4, β 90.8, γ 91.3
Cs 0.487 0.512 0.748
Cs 0.991 0.993 0.737
Cs 0.475 0.867 0.421
Cs 0.987 0.623 0.054
Po 0.970 0.175 0.252
Po 0.553 0.312 0.232
Po 0.500 0.099 0.958
Po 0.980 0.407 0.528
F 0.204 0.207 0.563
F 0.754 0.205 0.565
F 0.267 0.863 0.938
F 0.271 0.299 0.924
F 0.726 0.296 0.911
F 0.215 0.639 0.556
F 0.483 0.002 0.773
F 0.753 0.635 0.552
F 0.143 0.456 0.239
F 0.853 0.889 0.283
F 0.986 0.497 0.711
F 0.726 0.869 0.931
Cs has 5 to 12 F at 2.90–3.58 Å; Po has 1 to 5 F at 2.10–2.85 Å.
Volume 25.51 Å³/atom. Energy +2.5 meV/atom.
By those neighbours, the Cs polyhedra share corners, edges and faces with one another and form a three-dimensional network; the Po polyhedra share corners with one another and form isolated groups. All the bonds between cations and anions together form a three-dimensional network.

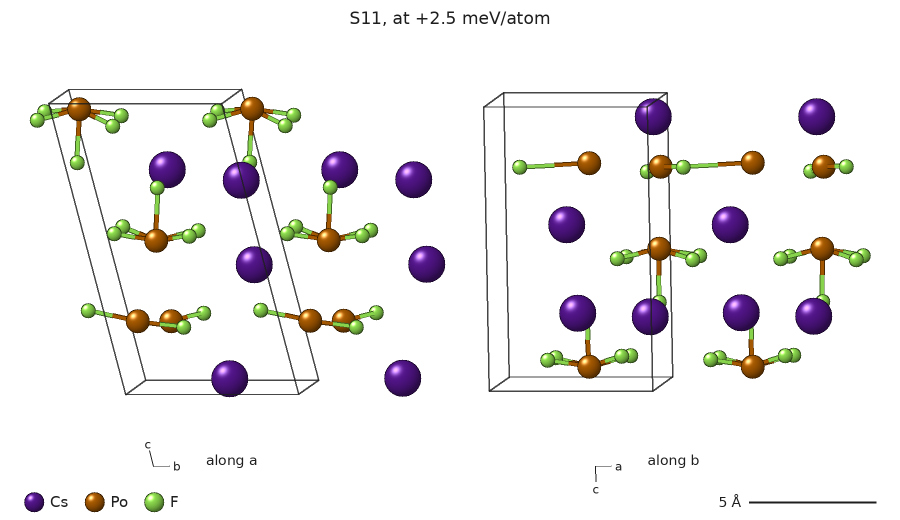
S11, at +2.5 meV/atom, seen along a (left) and along b (right), with its conventional cell outlined. The bonds of Cs are left out.

S12, with 60 atoms in the cell that was calculated:
P1; a 6.802, b 12.118, c 19.248, α 90.5, β 91.0, γ 104.9
Cs 0.999 0.241 0.320
Cs 0.525 0.259 0.155
Cs 0.879 0.919 0.146
Cs 0.635 0.563 0.323
Cs 0.976 0.227 0.657
Cs 0.511 0.247 0.485
Cs 0.866 0.929 0.486
Cs 0.613 0.530 0.655
Cs 0.014 0.251 0.989
Cs 0.529 0.247 0.822
Cs 0.882 0.929 0.826
Cs 0.651 0.566 0.983
Po 0.341 0.736 0.185
Po 0.191 0.758 0.324
Po 0.118 0.469 0.159
Po 0.408 0.032 0.316
Po 0.307 0.724 0.523
Po 0.159 0.744 0.662
Po 0.099 0.454 0.493
Po 0.378 0.024 0.652
Po 0.310 0.734 0.853
Po 0.208 0.767 0.995
Po 0.126 0.461 0.817
Po 0.423 0.040 0.988
F 0.881 0.439 0.234
F 0.885 0.453 0.081
F 0.206 0.068 0.239
F 0.646 0.057 0.242
F 0.650 0.065 0.068
F 0.309 0.418 0.235
F 0.910 0.791 0.281
F 0.321 0.436 0.083
F 0.500 0.212 0.319
F 0.015 0.288 0.152
F 0.487 0.739 0.049
F 0.218 0.075 0.062
F 0.861 0.421 0.568
F 0.868 0.443 0.414
F 0.210 0.084 0.572
F 0.615 0.044 0.578
F 0.635 0.056 0.396
F 0.288 0.398 0.567
F 0.014 0.885 0.632
F 0.304 0.425 0.416
F 0.499 0.201 0.657
F 0.993 0.274 0.482
F 0.462 0.736 0.385
F 0.202 0.065 0.391
F 0.903 0.445 0.895
F 0.872 0.433 0.745
F 0.217 0.074 0.912
F 0.661 0.062 0.914
F 0.612 0.040 0.729
F 0.317 0.419 0.896
F 0.924 0.810 0.964
F 0.312 0.395 0.747
F 0.516 0.220 0.990
F 0.007 0.283 0.824
F 0.299 0.619 0.715
F 0.202 0.071 0.732
Cs has 5 to 12 F at 2.87–3.65 Å (uncounted ones from 3.62); Po has 1 to 5 F at 2.09–2.98 Å (uncounted ones from 2.63).
Volume 25.55 Å³/atom. Energy +2.7 meV/atom.
By those neighbours, the Cs polyhedra share corners, edges and faces with one another and form a three-dimensional network; the Po polyhedra share corners with one another and form isolated groups. All the bonds between cations and anions together form a three-dimensional network.

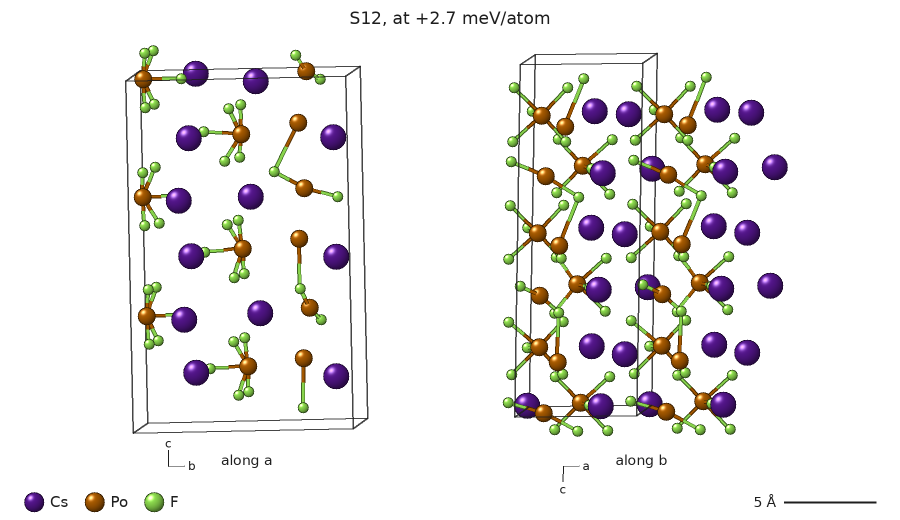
S12, at +2.7 meV/atom, seen along a (left) and along b (right), with its conventional cell outlined. The bonds of Cs are left out.

S13, with 40 atoms in the cell that was calculated:
P1; a 6.433, b 12.103, c 13.606, α 104.7, β 90.1, γ 90.6
Cs 0.526 0.751 0.769
Cs 0.017 0.735 0.998
Cs 0.507 0.419 0.927
Cs 0.036 0.043 0.805
Cs 0.527 0.742 0.252
Cs 0.025 0.734 0.491
Cs 0.513 0.447 0.449
Cs 0.045 0.042 0.316
Po 0.964 0.255 0.577
Po 0.392 0.221 0.631
Po 0.537 0.952 0.552
Po 0.023 0.532 0.697
Po 0.043 0.243 0.088
Po 0.465 0.230 0.162
Po 0.520 0.961 0.057
Po 0.020 0.521 0.197
F 0.787 0.586 0.611
F 0.260 0.596 0.616
F 0.749 0.946 0.940
F 0.749 0.897 0.652
F 0.305 0.903 0.645
F 0.795 0.545 0.813
F 0.533 0.773 0.495
F 0.244 0.549 0.817
F 0.821 0.122 0.643
F 0.058 0.404 0.513
F 0.017 0.708 0.762
F 0.287 0.933 0.941
F 0.794 0.554 0.094
F 0.247 0.557 0.097
F 0.756 0.930 0.430
F 0.751 0.923 0.156
F 0.294 0.909 0.152
F 0.790 0.549 0.313
F 0.530 0.779 0.005
F 0.254 0.548 0.312
F 0.889 0.219 0.228
F 0.143 0.275 0.942
F 0.022 0.701 0.241
F 0.307 0.923 0.436
Cs has 5 to 12 F at 2.88–3.50 Å; Po has 1 to 5 F at 2.08–3.03 Å (uncounted ones from 2.60).
Volume 25.61 Å³/atom. Energy +2.7 meV/atom.
By those neighbours, the Cs polyhedra share corners, edges and faces with one another and form a three-dimensional network; the Po polyhedra share corners with one another and form isolated groups. All the bonds between cations and anions together form a three-dimensional network.

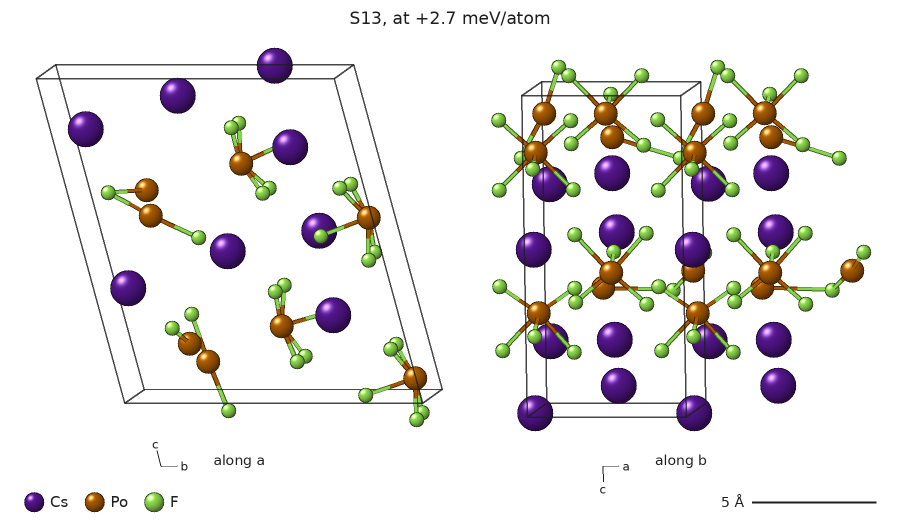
S13, at +2.7 meV/atom, seen along a (left) and along b (right), with its conventional cell outlined. The bonds of Cs are left out.

S14, with 20 atoms in the cell that was calculated:
P1; a 6.318, b 6.551, c 12.836, α 75.9, β 82.4, γ 89.3
Cs 0.472 0.535 0.763
Cs 0.971 0.019 0.757
Cs 0.891 0.364 0.063
Cs 0.543 0.188 0.450
Po 0.089 0.666 0.270
Po 0.547 0.777 0.233
Po 0.410 0.931 0.975
Po 0.030 0.612 0.544
F 0.793 0.835 0.566
F 0.250 0.832 0.570
F 0.655 0.169 0.933
F 0.651 0.718 0.940
F 0.192 0.713 0.945
F 0.779 0.384 0.590
F 0.457 0.994 0.806
F 0.255 0.378 0.597
F 0.086 0.379 0.409
F 0.084 0.946 0.131
F 0.979 0.563 0.713
F 0.205 0.188 0.923
Cs has 5 or 12 F at 2.90–3.47 Å; Po has 0 to 5 F at 2.08–2.25 Å.
Volume 25.54 Å³/atom. Energy +2.8 meV/atom.
By those neighbours, the Cs polyhedra share corners, edges and faces with one another and form sheets; no two Po share an anion. All the bonds between cations and anions together form isolated groups and a three-dimensional network.

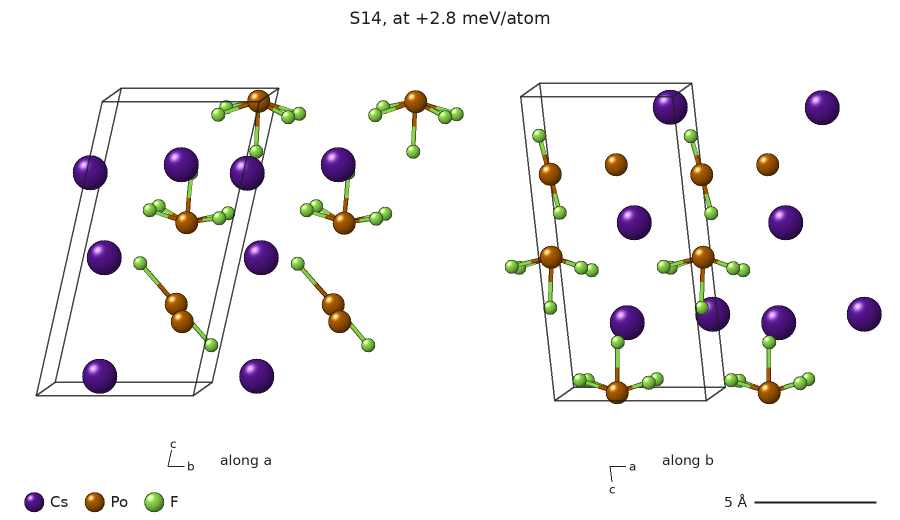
S14, at +2.8 meV/atom, seen along a (left) and along b (right), with its conventional cell outlined. The bonds of Cs are left out.

S15, with 20 atoms in the cell that was calculated:
P1; a 6.425, b 6.550, c 12.840, α 76.9, β 81.8, γ 88.4
Cs 0.959 0.256 0.759
Cs 0.453 0.765 0.764
Cs 0.876 0.608 0.072
Cs 0.542 0.397 0.455
Po 0.441 0.073 0.228
Po 0.011 0.925 0.291
Po 0.010 0.851 0.550
Po 0.400 0.181 0.970
F 0.770 0.068 0.584
F 0.771 0.616 0.584
F 0.178 0.961 0.948
F 0.636 0.959 0.940
F 0.645 0.408 0.929
F 0.235 0.065 0.574
F 0.336 0.379 0.123
F 0.232 0.604 0.581
F 0.445 0.234 0.801
F 0.968 0.780 0.721
F 0.590 0.772 0.290
F 0.175 0.419 0.923
Cs has 5 to 12 F at 2.85–3.49 Å; Po has 1 to 5 F at 2.09–2.91 Å (uncounted ones from 2.58).
Volume 26.05 Å³/atom. Energy +2.9 meV/atom.
By those neighbours, the Cs polyhedra share corners, edges and faces with one another and form a three-dimensional network; the Po polyhedra share corners with one another and form isolated groups. All the bonds between cations and anions together form a three-dimensional network.

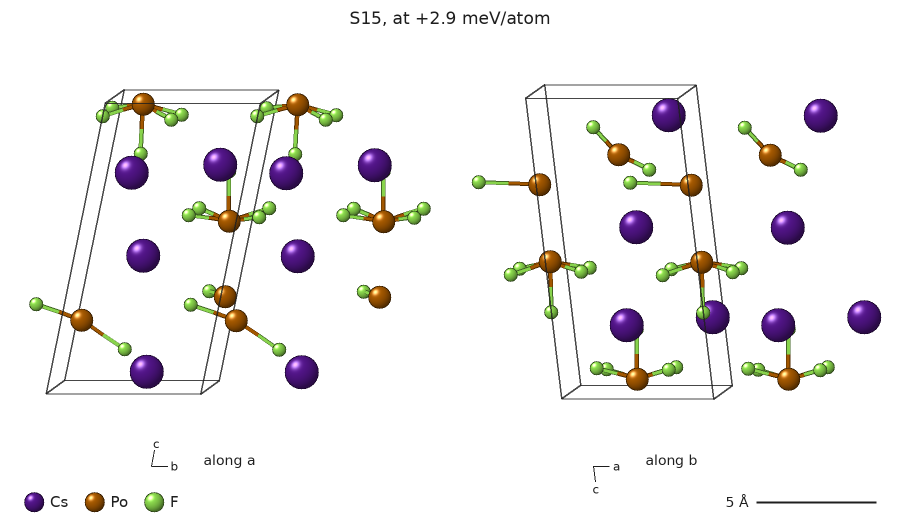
S15, at +2.9 meV/atom, seen along a (left) and along b (right), with its conventional cell outlined. The bonds of Cs are left out.

S16, with 20 atoms in the cell that was calculated:
P1; a 6.424, b 6.519, c 12.864, α 77.4, β 80.8, γ 88.8
Cs 0.935 0.254 0.761
Cs 0.426 0.763 0.765
Cs 0.836 0.612 0.074
Cs 0.539 0.390 0.455
Po 0.399 0.079 0.231
Po 0.964 0.938 0.294
Po 0.991 0.847 0.551
Po 0.367 0.182 0.972
F 0.749 0.060 0.589
F 0.751 0.609 0.588
F 0.145 0.961 0.950
F 0.604 0.959 0.941
F 0.615 0.410 0.930
F 0.216 0.064 0.573
F 0.304 0.385 0.124
F 0.213 0.599 0.578
F 0.417 0.234 0.803
F 0.950 0.776 0.721
F 0.540 0.778 0.297
F 0.143 0.418 0.927
Cs has 5 to 12 F at 2.88–3.54 Å; Po has 1 to 5 F at 2.09–2.93 Å (uncounted ones from 2.57).
Volume 25.95 Å³/atom. Energy +3.0 meV/atom.
By those neighbours, the Cs polyhedra share corners, edges and faces with one another and form a three-dimensional network; the Po polyhedra share corners with one another and form isolated groups. All the bonds between cations and anions together form a three-dimensional network.

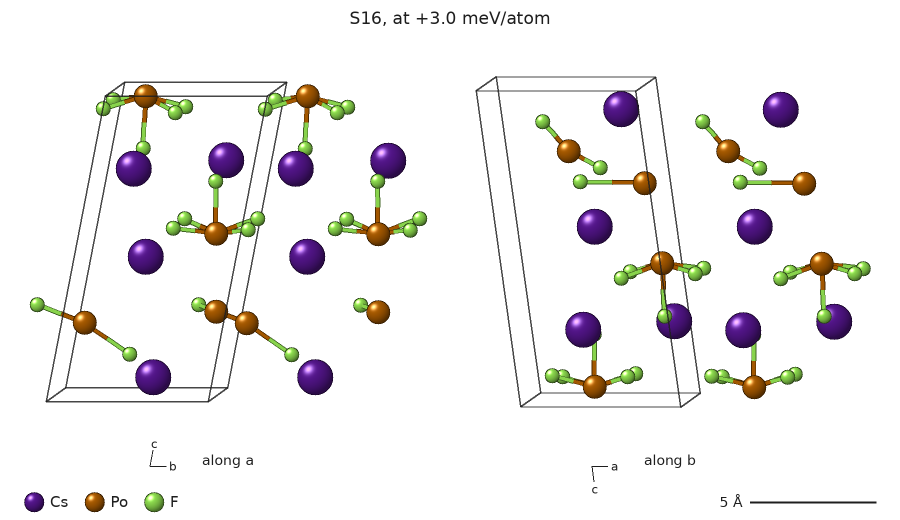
S16, at +3.0 meV/atom, seen along a (left) and along b (right), with its conventional cell outlined. The bonds of Cs are left out.

S17, with 60 atoms in the cell that was calculated:
P1; a 6.428, b 15.526, c 15.647, α 80.2, β 87.5, γ 89.1
Cs 0.567 0.818 0.433
Cs 0.049 0.982 0.271
Cs 0.535 0.131 0.400
Cs 0.050 0.993 0.940
Cs 0.539 0.154 0.085
Cs 0.050 0.326 0.933
Cs 0.540 0.484 0.086
Cs 0.103 0.327 0.614
Cs 0.559 0.494 0.762
Cs 0.070 0.652 0.607
Cs 0.550 0.824 0.746
Cs 0.085 0.647 0.286
Po 0.636 0.115 0.648
Po 0.048 0.924 0.545
Po 0.562 0.879 0.162
Po 0.206 0.056 0.678
Po 0.519 0.422 0.348
Po 0.939 0.353 0.369
Po 0.566 0.223 0.815
Po 0.020 0.259 0.201
Po 0.559 0.770 0.000
Po 0.979 0.708 0.038
Po 0.588 0.551 0.489
Po 0.038 0.601 0.878
F 0.834 0.823 0.597
F 0.332 0.968 0.104
F 0.274 0.981 0.450
F 0.791 0.815 0.247
F 0.828 0.986 0.454
F 0.325 0.816 0.249
F 0.282 0.832 0.594
F 0.787 0.972 0.103
F 0.547 0.255 0.648
F 0.772 0.981 0.655
F 0.059 0.841 0.452
F 0.549 0.966 0.253
F 0.799 0.158 0.244
F 0.329 0.317 0.778
F 0.254 0.332 0.118
F 0.789 0.157 0.900
F 0.792 0.320 0.115
F 0.338 0.153 0.902
F 0.251 0.166 0.253
F 0.802 0.316 0.772
F 0.641 0.562 0.318
F 0.357 0.300 0.401
F 0.050 0.181 0.101
F 0.557 0.297 0.914
F 0.808 0.505 0.929
F 0.349 0.640 0.441
F 0.275 0.666 0.792
F 0.808 0.486 0.578
F 0.814 0.661 0.789
F 0.355 0.489 0.578
F 0.268 0.510 0.934
F 0.822 0.647 0.445
F 0.668 0.889 0.912
F 0.396 0.661 0.090
F 0.060 0.516 0.785
F 0.569 0.631 0.584
Cs has 5 to 12 F at 2.84–3.72 Å (uncounted ones from 3.56); Po has 1 to 5 F at 2.09–3.10 Å (uncounted ones from 2.58).
Volume 25.62 Å³/atom. Energy +4.1 meV/atom.
By those neighbours, the Cs polyhedra share corners, edges and faces with one another and form a three-dimensional network; the Po polyhedra share corners with one another and form isolated groups. All the bonds between cations and anions together form a three-dimensional network.

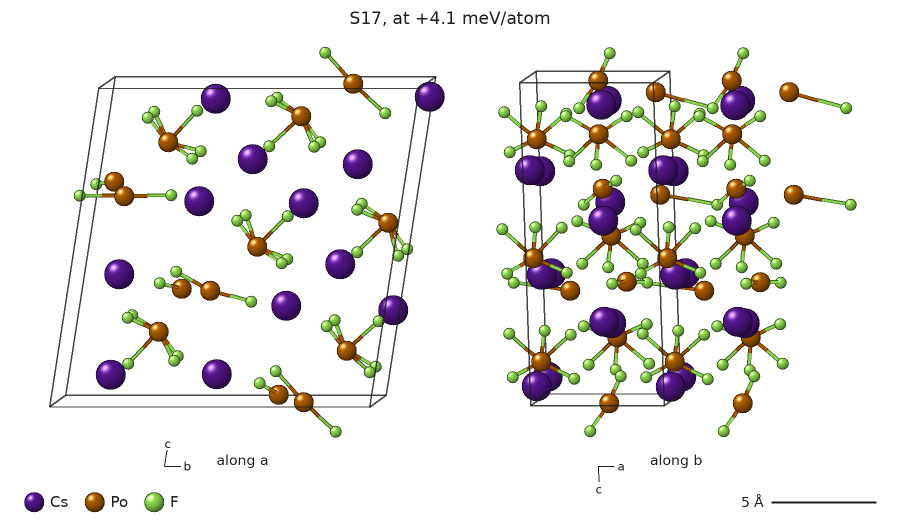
S17, at +4.1 meV/atom, seen along a (left) and along b (right), with its conventional cell outlined. The bonds of Cs are left out.

S18, with 20 atoms in the cell that was calculated:
P1; a 6.338, b 6.648, c 12.552, α 105.0, β 91.3, γ 90.5
Cs 0.013 0.504 0.750
Cs 0.509 0.975 0.741
Cs 0.991 0.867 0.443
Cs 0.536 0.623 0.055
Po 0.081 0.329 0.235
Po 0.648 0.209 0.268
Po 0.019 0.113 0.961
Po 0.500 0.373 0.528
F 0.792 0.867 0.937
F 0.257 0.297 0.915
F 0.248 0.877 0.941
F 0.733 0.186 0.579
F 0.779 0.287 0.905
F 0.275 0.617 0.547
F 0.279 0.175 0.582
F 0.733 0.613 0.558
F 0.987 0.482 0.100
F 0.019 0.995 0.790
F 0.225 0.176 0.358
F 0.505 0.489 0.700
Cs has 5 or 12 F at 2.90–3.59 Å; Po has 1 to 5 F at 2.09–2.96 Å (uncounted ones from 2.62).
Volume 25.54 Å³/atom. Energy +4.7 meV/atom.
By those neighbours, the Cs polyhedra share corners, edges and faces with one another and form sheets; the Po polyhedra share corners with one another and form isolated groups. All the bonds between cations and anions together form a three-dimensional network.

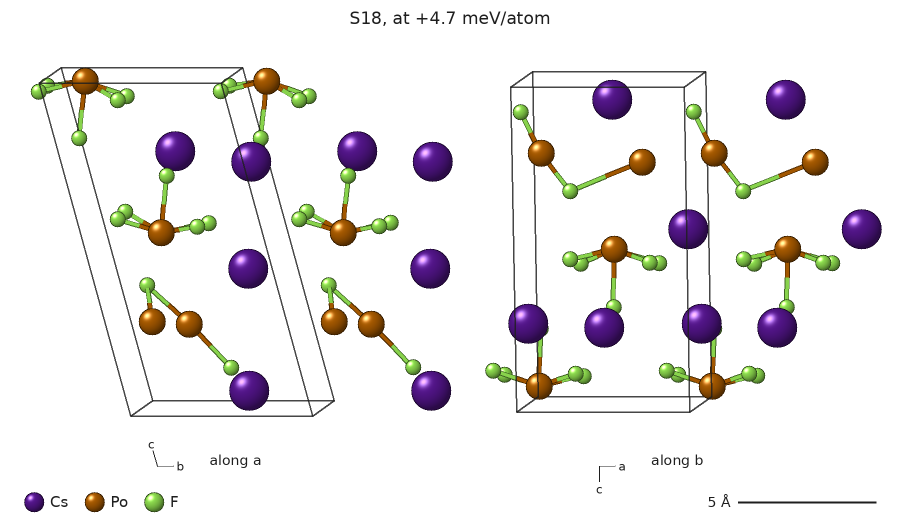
S18, at +4.7 meV/atom, seen along a (left) and along b (right), with its conventional cell outlined. The bonds of Cs are left out.

S19, with 40 atoms in the cell that was calculated:
P1; a 6.404, b 6.862, c 23.294, α 86.8, β 89.0, γ 89.3
Cs 0.874 0.308 0.375
Cs 0.847 0.303 0.041
Cs 0.368 0.812 0.382
Cs 0.366 0.351 0.223
Cs 0.859 0.834 0.877
Cs 0.360 0.349 0.883
Cs 0.822 0.796 0.541
Cs 0.364 0.881 0.727
Po 0.351 0.904 0.123
Po 0.929 0.754 0.134
Po 0.880 0.827 0.270
Po 0.372 0.287 0.487
Po 0.457 0.346 0.622
Po 0.914 0.273 0.637
Po 0.867 0.359 0.772
Po 0.354 0.824 0.986
F 0.108 0.609 0.292
F 0.107 0.044 0.285
F 0.594 0.510 0.465
F 0.141 0.509 0.474
F 0.137 0.077 0.473
F 0.650 0.607 0.287
F 0.520 0.616 0.132
F 0.645 0.048 0.280
F 0.359 0.305 0.397
F 0.864 0.824 0.360
F 0.236 0.205 0.108
F 0.605 0.079 0.463
F 0.096 0.141 0.794
F 0.096 0.577 0.785
F 0.579 0.046 0.968
F 0.123 0.043 0.968
F 0.126 0.605 0.975
F 0.640 0.137 0.792
F 0.417 0.057 0.582
F 0.633 0.579 0.785
F 0.358 0.828 0.895
F 0.859 0.358 0.863
F 0.507 0.647 0.640
F 0.590 0.608 0.974
Cs has 5 to 12 F at 2.79–3.59 Å (uncounted ones from 3.54); Po has 0 to 5 F at 2.09–2.80 Å (uncounted ones from 2.67).
Volume 25.55 Å³/atom. Energy +4.7 meV/atom.
By those neighbours, the Cs polyhedra share corners, edges and faces with one another and form a three-dimensional network; the Po polyhedra share corners with one another and form isolated groups. All the bonds between cations and anions together form isolated groups and a three-dimensional network.

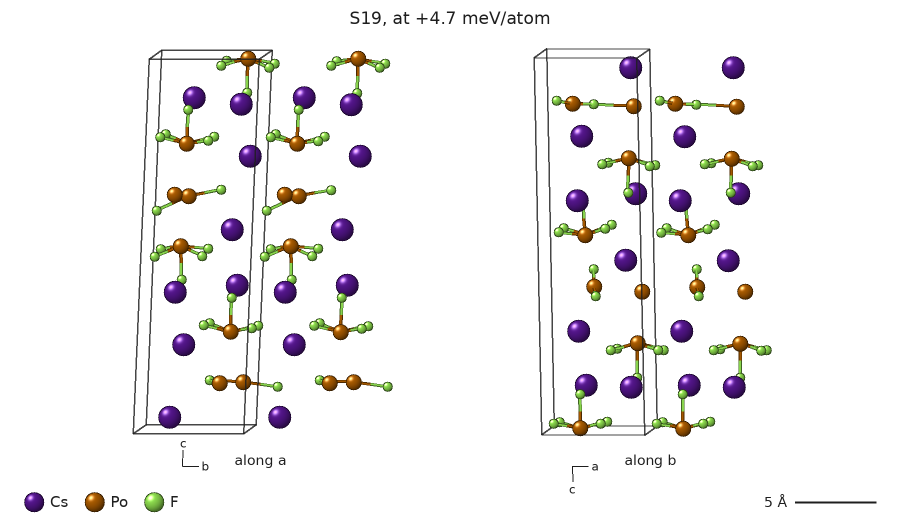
S19, at +4.7 meV/atom, seen along a (left) and along b (right), with its conventional cell outlined. The bonds of Cs are left out.

S20, with 40 atoms in the cell that was calculated:
P1; a 6.481, b 12.658, c 13.238, α 75.5, β 89.0, γ 83.3
Cs 0.036 0.232 0.874
Cs 0.551 0.228 0.624
Cs 0.131 0.917 0.697
Cs 0.482 0.547 0.800
Cs 0.051 0.239 0.375
Cs 0.544 0.234 0.120
Cs 0.103 0.922 0.208
Cs 0.476 0.534 0.300
Po 0.487 0.755 0.999
Po 0.994 0.706 0.529
Po 0.001 0.443 0.578
Po 0.578 0.018 0.926
Po 0.569 0.764 0.452
Po 0.945 0.709 0.008
Po 0.997 0.445 0.071
Po 0.601 0.029 0.414
F 0.232 0.414 0.963
F 0.235 0.407 0.697
F 0.820 0.049 0.525
F 0.366 0.052 0.525
F 0.348 0.054 0.806
F 0.776 0.413 0.967
F 0.472 0.774 0.829
F 0.777 0.408 0.699
F 0.554 0.190 0.883
F 0.037 0.268 0.616
F 0.416 0.679 0.593
F 0.804 0.041 0.805
F 0.781 0.418 0.470
F 0.240 0.412 0.472
F 0.801 0.045 0.030
F 0.343 0.057 0.027
F 0.357 0.069 0.301
F 0.775 0.411 0.193
F 0.685 0.887 0.311
F 0.232 0.414 0.190
F 0.553 0.200 0.388
F 0.038 0.270 0.110
F 0.449 0.754 0.165
F 0.822 0.084 0.297
Cs has 5 to 12 F at 2.84–3.47 Å; Po has 0 to 5 F at 2.09–2.83 Å (uncounted ones from 2.52).
Volume 26.09 Å³/atom. Energy +4.8 meV/atom.
By those neighbours, the Cs polyhedra share corners, edges and faces with one another and form a three-dimensional network; the Po polyhedra share corners with one another and form isolated groups. All the bonds between cations and anions together form isolated groups and a three-dimensional network.

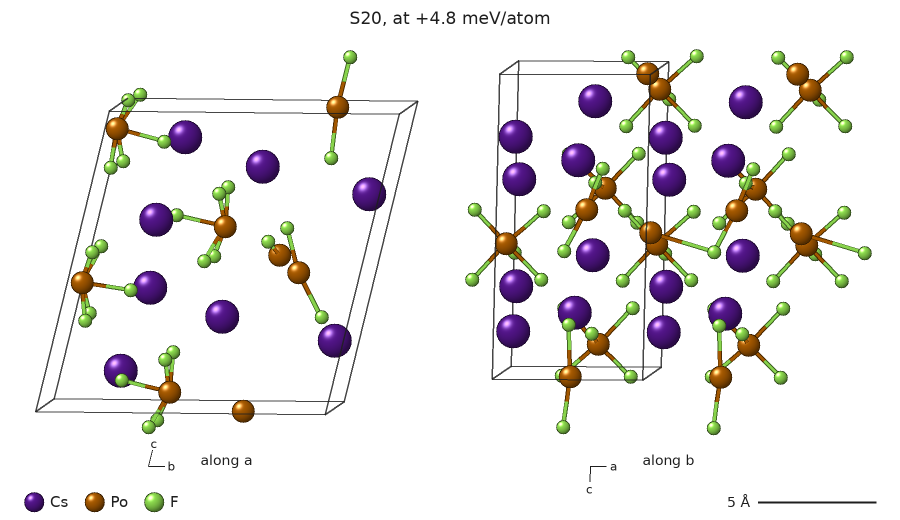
S20, at +4.8 meV/atom, seen along a (left) and along b (right), with its conventional cell outlined. The bonds of Cs are left out.

S21, with 60 atoms in the cell that was calculated:
P1; a 6.789, b 12.118, c 19.269, α 90.6, β 90.9, γ 104.7
Cs 0.994 0.245 0.320
Cs 0.518 0.262 0.155
Cs 0.872 0.923 0.147
Cs 0.626 0.567 0.322
Cs 0.971 0.233 0.656
Cs 0.506 0.252 0.485
Cs 0.862 0.934 0.486
Cs 0.606 0.535 0.654
Cs 0.009 0.255 0.989
Cs 0.523 0.252 0.821
Cs 0.876 0.934 0.824
Cs 0.641 0.570 0.983
Po 0.328 0.741 0.184
Po 0.179 0.763 0.323
Po 0.110 0.473 0.159
Po 0.404 0.037 0.316
Po 0.298 0.730 0.522
Po 0.150 0.751 0.662
Po 0.092 0.460 0.493
Po 0.372 0.030 0.652
Po 0.305 0.736 0.852
Po 0.195 0.770 0.993
Po 0.117 0.465 0.818
Po 0.418 0.043 0.988
F 0.873 0.442 0.234
F 0.876 0.456 0.081
F 0.201 0.072 0.240
F 0.639 0.061 0.241
F 0.649 0.069 0.067
F 0.303 0.421 0.234
F 0.898 0.798 0.281
F 0.312 0.441 0.082
F 0.494 0.217 0.319
F 0.009 0.292 0.151
F 0.474 0.744 0.047
F 0.213 0.078 0.062
F 0.855 0.425 0.567
F 0.861 0.449 0.414
F 0.205 0.091 0.572
F 0.607 0.050 0.577
F 0.635 0.062 0.396
F 0.283 0.404 0.566
F 0.007 0.893 0.632
F 0.296 0.432 0.415
F 0.494 0.207 0.657
F 0.989 0.280 0.481
F 0.452 0.740 0.384
F 0.198 0.069 0.391
F 0.896 0.449 0.896
F 0.864 0.438 0.746
F 0.212 0.077 0.912
F 0.653 0.066 0.913
F 0.608 0.045 0.728
F 0.310 0.422 0.896
F 0.910 0.812 0.960
F 0.304 0.401 0.747
F 0.508 0.223 0.989
F 0.000 0.287 0.823
F 0.295 0.627 0.714
F 0.197 0.077 0.732
Cs has 5 to 12 F at 2.87–3.65 Å (uncounted ones from 3.61); Po has 1 to 5 F at 2.09–2.95 Å (uncounted ones from 2.63).
Volume 25.55 Å³/atom. Energy +5.4 meV/atom.

S22, with 60 atoms in the cell that was calculated:
P1; a 6.417, b 15.678, c 15.822, α 78.1, β 87.3, γ 85.5
Cs 0.428 0.574 0.179
Cs 0.947 0.731 0.015
Cs 0.493 0.593 0.865
Cs 0.924 0.053 0.006
Cs 0.454 0.917 0.845
Cs 0.958 0.074 0.680
Cs 0.493 0.923 0.527
Cs 0.877 0.397 0.671
Cs 0.446 0.246 0.511
Cs 0.930 0.402 0.349
Cs 0.478 0.255 0.186
Cs 0.889 0.726 0.341
Po 0.366 0.349 0.896
Po 0.961 0.455 0.079
Po 0.413 0.848 0.111
Po 0.801 0.323 0.951
Po 0.437 0.664 0.564
Po 0.013 0.650 0.634
Po 0.425 0.190 0.781
Po 0.988 0.804 0.744
Po 0.476 0.989 0.233
Po 0.054 0.970 0.305
Po 0.392 0.519 0.444
Po 0.988 0.131 0.407
F 0.176 0.404 0.179
F 0.657 0.896 0.022
F 0.732 0.552 0.020
F 0.188 0.761 0.177
F 0.182 0.542 0.013
F 0.644 0.756 0.176
F 0.726 0.408 0.173
F 0.187 0.893 0.014
F 0.450 0.357 0.756
F 0.232 0.337 0.031
F 0.943 0.549 0.155
F 0.443 0.752 0.036
F 0.211 0.749 0.840
F 0.662 0.230 0.685
F 0.750 0.893 0.678
F 0.203 0.104 0.845
F 0.214 0.891 0.681
F 0.659 0.099 0.845
F 0.754 0.747 0.834
F 0.192 0.240 0.689
F 0.329 0.688 0.426
F 0.593 0.615 0.687
F 0.955 0.897 0.824
F 0.440 0.094 0.706
F 0.213 0.080 0.503
F 0.633 0.568 0.354
F 0.746 0.217 0.340
F 0.175 0.430 0.511
F 0.209 0.220 0.344
F 0.629 0.430 0.509
F 0.756 0.074 0.498
F 0.162 0.563 0.348
F 0.358 0.022 0.095
F 0.635 0.927 0.354
F 0.948 0.224 0.487
F 0.425 0.423 0.369
Cs has 5 to 12 F at 2.82–3.57 Å; Po has 1 to 5 F at 2.08–3.14 Å (uncounted ones from 2.58).
Volume 25.86 Å³/atom. Energy +5.5 meV/atom.

S23, with 60 atoms in the cell that was calculated:
P1; a 6.393, b 15.766, c 16.014, α 76.2, β 84.1, γ 82.5
Cs 0.466 0.572 0.178
Cs 0.962 0.730 0.012
Cs 0.543 0.576 0.864
Cs 0.882 0.049 0.004
Cs 0.448 0.905 0.844
Cs 0.939 0.069 0.680
Cs 0.537 0.912 0.528
Cs 0.858 0.396 0.669
Cs 0.442 0.240 0.513
Cs 0.957 0.398 0.347
Cs 0.539 0.247 0.190
Cs 0.878 0.725 0.336
Po 0.207 0.326 0.923
Po 0.033 0.456 0.077
Po 0.401 0.845 0.108
Po 0.755 0.311 0.932
Po 0.435 0.652 0.561
Po 0.002 0.645 0.633
Po 0.371 0.182 0.783
Po 0.006 0.793 0.743
Po 0.440 0.987 0.224
Po 0.006 0.981 0.295
Po 0.394 0.515 0.441
Po 0.003 0.127 0.409
F 0.247 0.409 0.174
F 0.648 0.893 0.017
F 0.793 0.549 0.014
F 0.180 0.757 0.176
F 0.250 0.549 0.021
F 0.641 0.754 0.173
F 0.796 0.398 0.166
F 0.176 0.891 0.013
F 0.250 0.346 0.779
F 0.187 0.302 0.070
F 0.968 0.543 0.156
F 0.452 0.750 0.035
F 0.230 0.731 0.835
F 0.609 0.238 0.694
F 0.763 0.888 0.683
F 0.159 0.088 0.840
F 0.230 0.883 0.679
F 0.614 0.091 0.846
F 0.768 0.736 0.834
F 0.155 0.229 0.687
F 0.330 0.685 0.424
F 0.580 0.591 0.683
F 0.962 0.882 0.825
F 0.435 0.093 0.705
F 0.224 0.065 0.503
F 0.647 0.562 0.353
F 0.762 0.221 0.348
F 0.172 0.427 0.509
F 0.231 0.214 0.345
F 0.627 0.421 0.507
F 0.763 0.071 0.501
F 0.171 0.562 0.345
F 0.336 0.015 0.087
F 0.584 0.932 0.347
F 0.959 0.216 0.491
F 0.445 0.420 0.367
Cs has 5 to 12 F at 2.83–3.44 Å; Po has 0 to 5 F at 2.06–2.92 Å (uncounted ones from 2.52).
Volume 25.82 Å³/atom. Energy +5.7 meV/atom.

S24, with 40 atoms in the cell that was calculated:
P1; a 9.109, b 9.198, c 13.003, α 85.9, β 70.5, γ 88.9
Cs 0.241 0.757 0.256
Cs 0.232 0.258 0.260
Cs 0.318 0.991 0.572
Cs 0.165 0.038 0.941
Cs 0.746 0.255 0.257
Cs 0.739 0.766 0.260
Cs 0.858 0.483 0.563
Cs 0.627 0.523 0.946
Po 0.740 0.132 0.770
Po 0.633 0.857 0.727
Po 0.592 0.035 0.045
Po 0.106 0.612 0.788
Po 0.367 0.412 0.732
Po 0.399 0.489 0.469
Po 0.077 0.536 0.044
Po 0.884 0.986 0.477
F 0.673 0.996 0.439
F 0.575 0.252 0.092
F 0.133 0.982 0.429
F 0.582 0.802 0.069
F 0.409 0.719 0.443
F 0.345 0.021 0.092
F 0.415 0.267 0.432
F 0.810 0.027 0.072
F 0.556 0.574 0.723
F 0.512 0.184 0.904
F 0.478 0.510 0.298
F 0.521 0.007 0.215
F 0.184 0.491 0.437
F 0.064 0.759 0.081
F 0.643 0.492 0.433
F 0.070 0.302 0.068
F 0.897 0.218 0.439
F 0.831 0.531 0.085
F 0.907 0.764 0.434
F 0.299 0.531 0.070
F 0.960 0.090 0.634
F 0.228 0.219 0.731
F 0.961 0.005 0.305
F 0.005 0.513 0.216
Cs has 5 to 12 F at 2.87–3.44 Å; Po has 0 to 6 F at 2.08–2.72 Å (uncounted ones from 2.62).
Volume 25.61 Å³/atom. Energy +5.8 meV/atom.

S25, with 40 atoms in the cell that was calculated:
P1; a 9.277, b 9.436, c 11.832, α 81.1, β 80.8, γ 85.8
Cs 0.230 0.759 0.752
Cs 0.740 0.767 0.740
Cs 0.051 0.571 0.421
Cs 0.934 0.960 0.057
Cs 0.731 0.256 0.759
Cs 0.238 0.264 0.745
Cs 0.538 0.056 0.441
Cs 0.419 0.450 0.073
Po 0.818 0.378 0.237
Po 0.159 0.154 0.259
Po 0.947 0.479 0.967
Po 0.308 0.867 0.240
Po 0.648 0.666 0.262
Po 0.522 0.545 0.531
Po 0.437 0.964 0.968
Po 0.031 0.059 0.529
F 0.016 0.274 0.570
F 0.955 0.264 0.932
F 0.031 0.829 0.551
F 0.180 0.474 0.927
F 0.288 0.549 0.567
F 0.943 0.708 0.932
F 0.739 0.534 0.567
F 0.984 0.017 0.714
F 0.433 0.563 0.288
F 0.032 0.488 0.187
F 0.730 0.489 0.929
F 0.979 0.511 0.786
F 0.512 0.757 0.571
F 0.224 0.982 0.920
F 0.488 0.508 0.711
F 0.671 0.965 0.947
F 0.526 0.316 0.561
F 0.436 0.194 0.944
F 0.246 0.040 0.576
F 0.453 0.750 0.928
F 0.614 0.274 0.247
F 0.848 0.770 0.271
F 0.797 0.059 0.553
F 0.487 0.005 0.785
Cs has 5 to 12 F at 2.87–3.59 Å (uncounted ones from 3.64); Po has 0 to 5 F at 2.08–3.01 Å (uncounted ones from 2.86).
Volume 25.22 Å³/atom. Energy +6.1 meV/atom.

The lowest state's formation energy from the elements is -2.369 eV per atom. It lies at +36.1 meV/atom against the lowest mixture of the competing phases that were tried. At 0 K in this potential, CsPoF3 is unstable against decomposition into Po and Cs2PoF6. In this potential, at 100, 200, 300, 450, 600, 750 and 900 K CsPoF3 is unstable, and would split into Cs2PoF6 and Po.
